# Charges and bonding: ZrBClO3, polymorph S1

The nominal charges in ZrBClO3 are Zr +4, B +3, Cl -1 and O -2.

It is one ordered structure, in space group Pnma.

Bader's analysis divides space at the surfaces across which the electron density has no gradient, so that each nucleus has a basin. The basins were found in the density of all electrons, rebuilt from the projector-augmented waves, with the weights of Yu and Trinkle in critic2. The smooth valence density was then added up in them, since a grid can't resolve the cusps at the nuclei.

The cell has 24 atoms, and these vectors in Å, which fix the axes x, y and z and all fractional coordinates: a₁ = (0.0000, -6.3808, 0.0000); a₂ = (-7.2819, 0.0000, 0.0000); a₃ = (0.0000, 0.0000, -7.6926). The density is that of r²SCAN+rVV10 in VASP at 600 eV, on a 4×3×3 mesh of k-points, and is tabulated on a grid of 96×108×120 points.

```
       N       E                     dE             d eps       ncg     rms          rms(c)
DAV:   1    -0.289474042685E+03   -0.28947E+03   -0.72821E+00  3336   0.164E+01    0.294E+00
DAV:   2    -0.289252855749E+03    0.22119E+00   -0.42927E-01  3776   0.562E+00    0.153E+00
DAV:   3    -0.289236517576E+03    0.16338E-01   -0.14323E-01  3328   0.151E+00    0.693E-01
DAV:   4    -0.289238037176E+03   -0.15196E-02   -0.41318E-02  3800   0.168E+00    0.317E-01
DAV:   5    -0.289235525015E+03    0.25122E-02   -0.85083E-03  3744   0.742E-01    0.107E-01
DAV:   6    -0.289235568401E+03   -0.43386E-04   -0.13131E-03  3664   0.195E-01    0.375E-02
DAV:   7    -0.289235582182E+03   -0.13782E-04   -0.16147E-04  3840   0.762E-02    0.330E-02
DAV:   8    -0.289235562434E+03    0.19749E-04   -0.55579E-05  3504   0.657E-02    0.738E-03
DAV:   9    -0.289235563515E+03   -0.10806E-05   -0.99582E-06  1816   0.161E-02
   1 F= -.28923556E+03 E0= -.28923556E+03  d E =-.491076E-12
```

This is critic2's table, with the atoms in order of atomic number. Volumes are in bohr³, each of 0.14818 Å³. The last column has the valence electrons in each basin, and the columns cp, ncp and mult, which label the sites, aren't used. Nor are Pop and Lap, the sums of the whole density and its Laplacian, which the cusps spoil.

```
* Integrated atomic properties
# Integrable properties 1 to 4
# Id   cp   ncp   Name  Z   mult     Volume            Pop             Lap          electrons
  1    1    1      B    5   --   1.09617679E+01  2.59656411E+00  1.30816673E-01  5.93142539E-01
  2    2    1      B    5   --   1.09617679E+01  2.59656411E+00  1.30816673E-01  5.93142539E-01
  3    3    1      B    5   --   1.09617679E+01  2.59656411E+00  1.30816673E-01  5.93142539E-01
  4    4    1      B    5   --   1.09617679E+01  2.59656411E+00  1.30816673E-01  5.93142539E-01
  5    5    2      O    8   --   9.63825487E+01  9.55177466E+00  2.13600004E-01  7.47086299E+00
  6    6    2      O    8   --   9.63825487E+01  9.55177466E+00  2.13600004E-01  7.47086299E+00
  7    7    3      O    8   --   1.16299445E+02  9.41820174E+00 -2.47082920E-02  7.44502304E+00
  8    8    3      O    8   --   1.16299445E+02  9.41820174E+00 -2.47082920E-02  7.44502304E+00
  9    9    2      O    8   --   9.63825487E+01  9.55177466E+00  2.13600004E-01  7.47086299E+00
  10   10   2      O    8   --   9.63825487E+01  9.55177466E+00  2.13600004E-01  7.47086299E+00
  11   11   2      O    8   --   9.63825487E+01  9.55177466E+00  2.13600004E-01  7.47086299E+00
  12   12   3      O    8   --   1.16299445E+02  9.41820174E+00 -2.47082920E-02  7.44502304E+00
  13   13   2      O    8   --   9.63825487E+01  9.55177466E+00  2.13600004E-01  7.47086299E+00
  14   14   2      O    8   --   9.63825487E+01  9.55177466E+00  2.13600004E-01  7.47086299E+00
  15   15   2      O    8   --   9.63825487E+01  9.55177466E+00  2.13600004E-01  7.47086299E+00
  16   16   3      O    8   --   1.16299445E+02  9.41820174E+00 -2.47082920E-02  7.44502304E+00
  17   17   4      Cl   17  --   2.12107863E+02  1.76687990E+01  4.08768757E-02  7.70872949E+00
  18   18   4      Cl   17  --   2.12107863E+02  1.76687990E+01  4.08768757E-02  7.70872949E+00
  19   19   4      Cl   17  --   2.12107863E+02  1.76687990E+01  4.08768757E-02  7.70872949E+00
  20   20   4      Cl   17  --   2.12107863E+02  1.76687990E+01  4.08768758E-02  7.70872949E+00
  21   21   5      Zr   40  --   7.08869762E+01  3.63295412E+01 -5.74185265E-01  9.31137928E+00
  22   22   5      Zr   40  --   7.08869762E+01  3.63295412E+01 -5.74185265E-01  9.31137928E+00
  23   23   5      Zr   40  --   7.08869762E+01  3.63295412E+01 -5.74185265E-01  9.31137928E+00
  24   24   5      Zr   40  --   7.08869762E+01  3.63295412E+01 -5.74185265E-01  9.31137928E+00
------------------------------------------------------------------------------------------------
  Sum                            2.41208460E+03  3.40466621E+02 -4.87943019E-12  1.60000001E+02
```

critic2 took 2.7 s, reading the grids included, with 16 threads (Intel(R) Xeon(R) Processor).

The basins hold 160.000 of the cell's 160 valence electrons, and fill 357.43 of its 357.43 Å³. An atom's charge is the valence count that the calculation gives it, less the electrons N in its basin. Its radius is that of a sphere of the basin's volume.

| Site | Atoms | Fractional position | Valence | N | Charge (e) | Volume (Å³) | Radius (Å) |
| --- | --- | --- | --- | --- | --- | --- | --- |
| Zr | 4 | 0.750 0.595 0.536 | 12 | 9.311 | +2.689 | 10.50 | 1.36 |
| B | 4 | 0.250 0.205 0.844 | 3 | 0.593 | +2.407 | 1.62 | 0.73 |
| Cl | 4 | 0.250 0.059 0.344 | 7 | 7.709 | -0.709 | 31.43 | 1.96 |
| O1 | 8 | 0.926 0.363 0.426 | 6 | 7.471 | -1.471 | 14.28 | 1.51 |
| O2 | 4 | 0.750 0.199 0.197 | 6 | 7.445 | -1.445 | 17.23 | 1.60 |

For an error bar the charges were found again in r²SCAN with lighter settings: 500 eV, a 2×2×2 mesh, a grid of 80×90×96 points and no rVV10.

```
* Integrated atomic properties
# Integrable properties 1 to 4
# Id   cp   ncp   Name  Z   mult     Volume            Pop             Lap          electrons
  1    1    1      B    5   --   1.11159708E+01  2.60226994E+00 -1.24695396E-01  6.04460796E-01
  2    2    1      B    5   --   1.11159708E+01  2.60226994E+00 -1.24695396E-01  6.04460796E-01
  3    3    1      B    5   --   1.11159708E+01  2.60226994E+00 -1.24695396E-01  6.04460796E-01
  4    4    1      B    5   --   1.11159708E+01  2.60226994E+00 -1.24695396E-01  6.04460796E-01
  5    5    2      O    8   --   9.63635901E+01  9.51327456E+00  1.42252597E-01  7.46829359E+00
  6    6    2      O    8   --   9.63635901E+01  9.51327456E+00  1.42252597E-01  7.46829359E+00
  7    7    3      O    8   --   1.16124501E+02  9.76737887E+00 -3.27231192E-03  7.44019404E+00
  8    8    3      O    8   --   1.16124501E+02  9.76737887E+00 -3.27231192E-03  7.44019404E+00
  9    9    2      O    8   --   9.63635901E+01  9.51327456E+00  1.42252597E-01  7.46829359E+00
  10   10   2      O    8   --   9.63635901E+01  9.51327456E+00  1.42252597E-01  7.46829359E+00
  11   11   2      O    8   --   9.63635901E+01  9.51327456E+00  1.42252597E-01  7.46829359E+00
  12   12   3      O    8   --   1.16124501E+02  9.76737887E+00 -3.27231192E-03  7.44019404E+00
  13   13   2      O    8   --   9.63635901E+01  9.51327456E+00  1.42252597E-01  7.46829359E+00
  14   14   2      O    8   --   9.63635901E+01  9.51327456E+00  1.42252597E-01  7.46829359E+00
  15   15   2      O    8   --   9.63635901E+01  9.51327456E+00  1.42252597E-01  7.46829359E+00
  16   16   3      O    8   --   1.16124501E+02  9.76737887E+00 -3.27231191E-03  7.44019404E+00
  17   17   4      Cl   17  --   2.12075147E+02  1.86117668E+01 -1.29448348E-02  7.70890726E+00
  18   18   4      Cl   17  --   2.12075147E+02  1.86117668E+01 -1.29448349E-02  7.70890726E+00
  19   19   4      Cl   17  --   2.12075147E+02  1.86117668E+01 -1.29448349E-02  7.70890726E+00
  20   20   4      Cl   17  --   2.12075147E+02  1.86117668E+01 -1.29448349E-02  7.70890726E+00
  21   21   5      Zr   40  --   7.09783507E+01  3.55860233E+01 -1.43592651E-01  9.30985160E+00
  22   22   5      Zr   40  --   7.09783507E+01  3.55860233E+01 -1.43592651E-01  9.30985160E+00
  23   23   5      Zr   40  --   7.09783507E+01  3.55860233E+01 -1.43592651E-01  9.30985160E+00
  24   24   5      Zr   40  --   7.09783507E+01  3.55860233E+01 -1.43592651E-01  9.30985160E+00
------------------------------------------------------------------------------------------------
  Sum                            2.41208460E+03  3.42375952E+02 -1.06544218E-11  1.60000004E+02
```

critic2 took 1.7 s, reading the grids included, with 16 threads (Intel(R) Xeon(R) Processor).

Then they were found with those settings in the hybrid HSE06.

```
       N       E                     dE             d eps       ncg     rms          rms(c)
DAV:   1    -0.238204558027E+03   -0.23820E+03   -0.61318E+00  2130   0.102E+01    0.257E+00
DAV:   2    -0.238248706402E+03   -0.44148E-01   -0.15422E-01  2535   0.195E+00    0.220E+00
DAV:   3    -0.238250958910E+03   -0.22525E-02   -0.20876E-02  2610   0.676E-01    0.175E+00
DAV:   4    -0.238256052041E+03   -0.50931E-02   -0.84852E-03  2550   0.399E-01    0.137E+00
DAV:   5    -0.238260521150E+03   -0.44691E-02   -0.25144E-03  1920   0.225E-01    0.105E+00
DAV:   6    -0.238263458262E+03   -0.29371E-02   -0.14712E-03  1560   0.146E-01    0.815E-01
DAV:   7    -0.238265591317E+03   -0.21331E-02   -0.85590E-04  1380   0.113E-01    0.631E-01
DAV:   8    -0.238267241352E+03   -0.16500E-02   -0.64425E-04  1320   0.107E-01    0.492E-01
DAV:   9    -0.238269204764E+03   -0.19634E-02   -0.10566E-03  1320   0.116E-01    0.397E-01
DAV:  10    -0.238270262542E+03   -0.10578E-02   -0.44565E-04  1320   0.861E-02    0.316E-01
DAV:  11    -0.238270689880E+03   -0.42734E-03   -0.15774E-04  1320   0.583E-02    0.247E-01
DAV:  12    -0.238271017998E+03   -0.32812E-03   -0.11248E-04  1215   0.521E-02    0.193E-01
DAV:  13    -0.238271351699E+03   -0.33370E-03   -0.20436E-04  1350   0.570E-02    0.158E-01
DAV:  14    -0.238271793825E+03   -0.44213E-03   -0.35156E-04  1320   0.717E-02    0.137E-01
DAV:  15    -0.238271941652E+03   -0.14783E-03   -0.60726E-05  1200   0.444E-02
   1 F= -.23827194E+03 E0= -.23827194E+03  d E =-.423680E-34
```

```
* Integrated atomic properties
# Integrable properties 1 to 4
# Id   cp   ncp   Name  Z   mult     Volume            Pop             Lap          electrons
  1    1    1      B    5   --   1.13637493E+01  2.61699698E+00 -1.29421685E-01  6.19085508E-01
  2    2    1      B    5   --   1.13637658E+01  2.61699764E+00 -1.29421916E-01  6.19086234E-01
  3    3    1      B    5   --   1.13637537E+01  2.61699733E+00 -1.29421673E-01  6.19085548E-01
  4    4    1      B    5   --   1.13637577E+01  2.61699742E+00 -1.29421828E-01  6.19085663E-01
  5    5    2      O    8   --   9.63531727E+01  9.52169660E+00  1.12837808E-01  7.47659707E+00
  6    6    2      O    8   --   9.63531766E+01  9.52169664E+00  1.12837777E-01  7.47659726E+00
  7    7    3      O    8   --   1.16216237E+02  9.77517860E+00  1.10859738E-02  7.44805420E+00
  8    8    3      O    8   --   1.16216255E+02  9.77517894E+00  1.10852435E-02  7.44805456E+00
  9    9    2      O    8   --   9.63531704E+01  9.52169572E+00  1.12842780E-01  7.47659740E+00
  10   10   2      O    8   --   9.63531733E+01  9.52169627E+00  1.12838709E-01  7.47659720E+00
  11   11   2      O    8   --   9.63531625E+01  9.52169589E+00  1.12842640E-01  7.47659717E+00
  12   12   3      O    8   --   1.16216259E+02  9.77517791E+00  1.10855168E-02  7.44805414E+00
  13   13   2      O    8   --   9.63531578E+01  9.52169576E+00  1.12848542E-01  7.47659721E+00
  14   14   2      O    8   --   9.63531693E+01  9.52169593E+00  1.12837729E-01  7.47659693E+00
  15   15   2      O    8   --   9.63531689E+01  9.52169583E+00  1.12843620E-01  7.47659716E+00
  16   16   3      O    8   --   1.16216259E+02  9.77517858E+00  1.10851857E-02  7.44805413E+00
  17   17   4      Cl   17  --   2.12293191E+02  1.86158156E+01 -2.20920368E-02  7.71328978E+00
  18   18   4      Cl   17  --   2.12293181E+02  1.86158155E+01 -2.20917835E-02  7.71328970E+00
  19   19   4      Cl   17  --   2.12293160E+02  1.86158157E+01 -2.20926221E-02  7.71328879E+00
  20   20   4      Cl   17  --   2.12293206E+02  1.86158150E+01 -2.20916398E-02  7.71328991E+00
  21   21   5      Zr   40  --   7.04416010E+01  3.55422055E+01 -8.52483630E-02  9.26637645E+00
  22   22   5      Zr   40  --   7.04416328E+01  3.55422045E+01 -8.52579567E-02  9.26637725E+00
  23   23   5      Zr   40  --   7.04415959E+01  3.55422034E+01 -8.52461181E-02  9.26637654E+00
  24   24   5      Zr   40  --   7.04416430E+01  3.55422067E+01 -8.52639030E-02  9.26637783E+00
------------------------------------------------------------------------------------------------
  Sum                            2.41208460E+03  3.42374354E+02 -1.01941927E-11  1.60000004E+02
```

The error bar is the root of the sum of the squares of the two changes in each element's mean. It covers the settings and the choice between these two functionals, and not the choice of how to divide space.

| Element | First run (e) | Lighter settings (e) | HSE06 (e) | ± |
| --- | --- | --- | --- | --- |
| Zr | +2.689 | +2.690 | +2.734 | 0.044 |
| B | +2.407 | +2.396 | +2.381 | 0.019 |
| Cl | -0.709 | -0.709 | -0.713 | 0.004 |
| O | -1.462 | -1.459 | -1.467 | 0.009 |

Hirshfeld's rule divides space otherwise. It shares the density at each point among the atoms in proportion to their free, neutral densities, and usually gives smaller charges. Here it was applied to the smooth valence density of the first run.

```
* Integrated atomic properties
# Integrable properties 1 to 4
# Id   cp   ncp   Name  Z   mult     Volume            Pop             Lap          electrons
  1    1    1      B    5   --   8.65189126E+01  4.72143282E+00  4.08382286E+00  2.74206806E+00
  2    2    1      B    5   --   8.65189126E+01  4.72143282E+00  4.08382286E+00  2.74206806E+00
  3    3    1      B    5   --   8.65189126E+01  4.72143282E+00  4.08382286E+00  2.74206806E+00
  4    4    1      B    5   --   8.65189126E+01  4.72143282E+00  4.08382286E+00  2.74206806E+00
  5    5    2      O    8   --   5.58216099E+01  8.36911304E+00 -2.87556133E+00  6.28173548E+00
  6    6    2      O    8   --   5.58216099E+01  8.36911304E+00 -2.87556133E+00  6.28173548E+00
  7    7    3      O    8   --   6.30227102E+01  8.26384891E+00 -2.68652386E+00  6.28165249E+00
  8    8    3      O    8   --   6.30227102E+01  8.26384891E+00 -2.68652386E+00  6.28165249E+00
  9    9    2      O    8   --   5.58216099E+01  8.36911304E+00 -2.87556133E+00  6.28173548E+00
  10   10   2      O    8   --   5.58216099E+01  8.36911304E+00 -2.87556133E+00  6.28173548E+00
  11   11   2      O    8   --   5.58216099E+01  8.36911304E+00 -2.87556133E+00  6.28173548E+00
  12   12   3      O    8   --   6.30227102E+01  8.26384891E+00 -2.68652386E+00  6.28165249E+00
  13   13   2      O    8   --   5.58216099E+01  8.36911304E+00 -2.87556133E+00  6.28173548E+00
  14   14   2      O    8   --   5.58216099E+01  8.36911304E+00 -2.87556133E+00  6.28173548E+00
  15   15   2      O    8   --   5.58216099E+01  8.36911304E+00 -2.87556133E+00  6.28173548E+00
  16   16   3      O    8   --   6.30227102E+01  8.26384891E+00 -2.68652386E+00  6.28165249E+00
  17   17   4      Cl   17  --   1.56174828E+02  1.70600255E+01 -1.32685714E+00  7.10545176E+00
  18   18   4      Cl   17  --   1.56174828E+02  1.70600255E+01 -1.32685714E+00  7.10545176E+00
  19   19   4      Cl   17  --   1.56174828E+02  1.70600255E+01 -1.32685714E+00  7.10545176E+00
  20   20   4      Cl   17  --   1.56174828E+02  1.70600255E+01 -1.32685714E+00  7.10545176E+00
  21   21   5      Zr   40  --   1.85661479E+02  3.83331220E+01  5.68068080E+00  1.13073571E+01
  22   22   5      Zr   40  --   1.85661479E+02  3.83331220E+01  5.68068080E+00  1.13073571E+01
  23   23   5      Zr   40  --   1.85661479E+02  3.83331220E+01  5.68068080E+00  1.13073571E+01
  24   24   5      Zr   40  --   1.85661479E+02  3.83331220E+01  5.68068080E+00  1.13073571E+01
------------------------------------------------------------------------------------------------
  Sum                            2.41208460E+03  3.40466621E+02 -5.95736793E-11  1.60000001E+02
```

critic2 took 9.1 s, reading the grids included, with 16 threads (Intel(R) Xeon(R) Processor).

| Element | Valence | Mean N | Hirshfeld charge (e) | Bader charge (e) |
| --- | --- | --- | --- | --- |
| Zr | 12 | 11.307 | +0.693 | +2.689 |
| B | 3 | 2.742 | +0.258 | +2.407 |
| Cl | 7 | 7.106 | -0.106 | -0.709 |
| O | 6 | 6.282 | -0.282 | -1.462 |

The nominal charges are oxidation states that were assumed with the composition, and not calculated, so they need not be this structure's. Against them the mean Bader charges are Zr +2.69 for +4 (67%), B +2.41 for +3 (80%), Cl -0.71 for -1 (71%) and O -1.46 for -2 (73%).

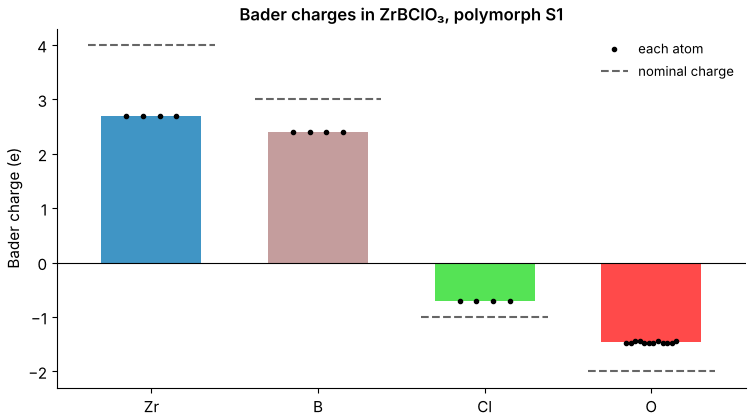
The Bader charge of each atom (dots) and each element's mean (bars), with the assumed nominal charges (dashed).

Neighbours are pairs with no third atom in the sphere that they span, and within 1.2 times either atom's nearest distance, with each distance scaled by the two covalent radii. A contact with under a fifth of the density of the densest one between the same elements is left out, as is one whose line dips twice. Along each pair's straight line the density of all electrons was interpolated, and its least value found. That lies close to the bond critical point of an unbent bond. It is low where closed shells touch, and higher where electrons are shared. Its place divides the distance into two radii.

| Pair | Distance (Å) | In the cell | Least density (e/Å³) | First radius (Å) | Second radius (Å) |
| --- | --- | --- | --- | --- | --- |
| B–O2 | 1.330 | 4 | 1.550 | 0.44 | 0.89 |
| B–O1 | 1.379 | 8 | 1.371 | 0.46 | 0.92 |
| Zr–O2 | 1.945 | 4 | 0.888 | 1.03 | 0.91 |
| Zr–O1 | 2.110 | 8 | 0.604 | 1.10 | 1.01 |
| Zr–O1 | 2.201 | 8 | 0.529 | 1.12 | 1.08 |
| Zr–Cl | 2.618 | 4 | 0.328 | 1.26 | 1.36 |
| Zr–Cl | 2.683 | 4 | 0.283 | 1.26 | 1.42 |

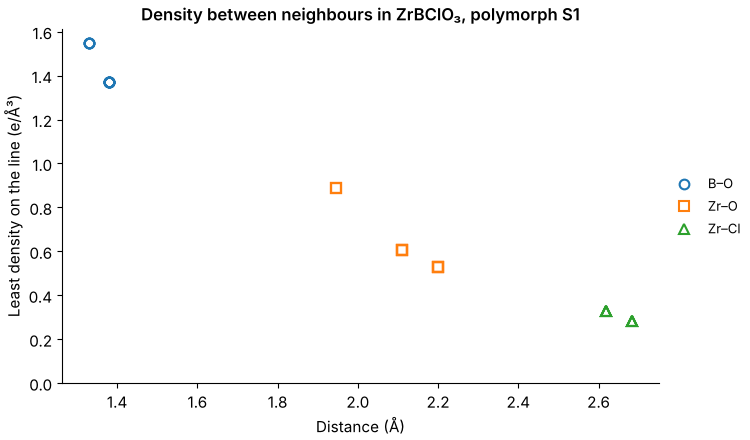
The least electron density on the straight line between each pair of neighbours, against their distance.

This is the density in e/Å³ along the densest contact of each pair of elements, against the share of the way from the first atom to the second.

| Share | B–O, 1.33 Å | Zr–O, 1.94 Å | Zr–Cl, 2.62 Å |
| --- | --- | --- | --- |
| 0.15 | 13.2 | 48.8 | 12.1 |
| 0.20 | 4.77 | 12.5 | 5.29 |
| 0.25 | 2.28 | 6.01 | 3.15 |
| 0.30 | 1.62 | 4.01 | 1.69 |
| 0.35 | 1.56 | 2.66 | 0.862 |
| 0.40 | 1.71 | 1.72 | 0.476 |
| 0.45 | 1.97 | 1.16 | 0.341 |
| 0.50 | 2.31 | 0.917 | 0.339 |
| 0.55 | 2.75 | 0.912 | 0.423 |
| 0.60 | 3.31 | 1.12 | 0.591 |
| 0.65 | 4.04 | 1.56 | 0.859 |
| 0.70 | 4.92 | 2.29 | 1.24 |
| 0.75 | 5.93 | 3.39 | 1.7 |
| 0.80 | 7.34 | 4.92 | 2.17 |
| 0.85 | 12.4 | 6.82 | 4.37 |

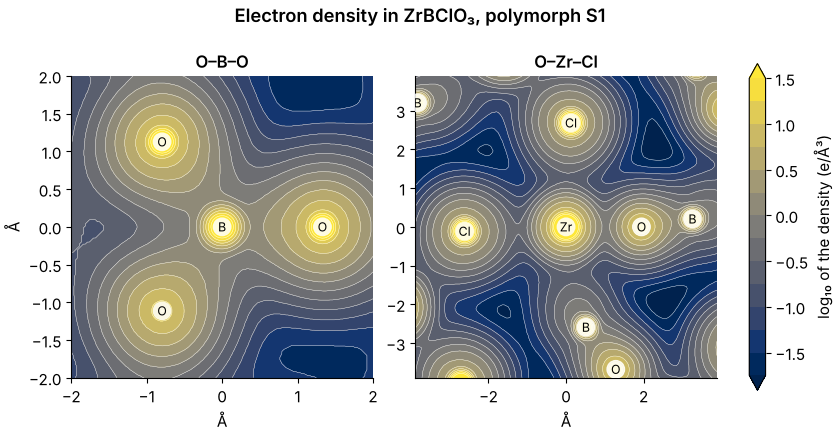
The density of all electrons in planes through O–B–O and O–Zr–Cl, with contours a quarter of a decade apart. Atoms within 0.35 Å of a plane are labelled.

The electron localisation function, ELF, is near 1 where electrons pair, 0.5 in a uniform gas, and near 0 between closed shells. It was found from the smooth valence orbitals on a grid of 40×48×48 points, so it is only qualitative near a nucleus, and means nothing inside the cores. These are its values along the same lines.

| Share | B–O | Zr–O | Zr–Cl |
| --- | --- | --- | --- |
| 0.25 | 0.47 | 0.85 | 0.89 |
| 0.30 | 0.67 | 0.86 | 0.81 |
| 0.35 | 0.80 | 0.78 | 0.56 |
| 0.40 | 0.86 | 0.59 | 0.25 |
| 0.45 | 0.88 | 0.36 | 0.14 |
| 0.50 | 0.89 | 0.23 | 0.26 |
| 0.55 | 0.88 | 0.30 | 0.57 |
| 0.60 | 0.86 | 0.52 | 0.79 |
| 0.65 | 0.82 | 0.72 | 0.85 |
| 0.70 | 0.75 | 0.82 | 0.87 |
| 0.75 | 0.65 | 0.82 | 0.85 |

| Pair | Mean ELF where the density is least |
| --- | --- |
| B–O | 0.75 |
| Zr–O | 0.21 |
| Zr–Cl | 0.17 |

Only the outer shell of B counts in this ELF, which raises it beside that element even where a bond is ionic. A high value there doesn't show covalent bonding.

Its maxima above 0.6 that lie over 0.45 Å from every nucleus mark bonding pairs, lone pairs, or the closed outer shell of an anion or a cation. One this close to a heavy atom can lie inside its core. In a void with almost no density the function is unreliable. Those over 0.5 Å beyond the nearest atom's covalent radius aren't listed. This is the highest beside each site.

| Nearest site | ELF | Fractional position | Distance (Å) | Next nearest | Its distance (Å) |
| --- | --- | --- | --- | --- | --- |
| Cl | 0.90 | 0.150 0.021 0.396 | 0.80 | O1 | 2.88 |
| Zr | 0.89 | 0.250 0.938 0.104 | 0.58 | Cl | 2.04 |
| B | 0.89 | 0.250 0.750 0.729 | 0.65 | O2 | 0.68 |
| O1 | 0.88 | 0.150 0.667 0.625 | 0.66 | B | 0.74 |
| O2 | 0.87 | 0.675 0.167 0.167 | 0.58 | Zr | 1.71 |

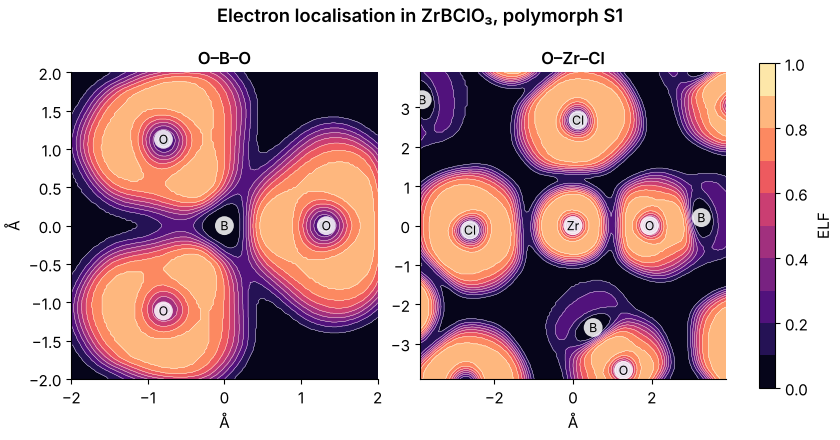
The electron localisation function of the valence electrons in planes through O–B–O and O–Zr–Cl. Atoms within 0.35 Å of a plane are labelled, and values inside their cores mean nothing. Any specks or ragged edges where the density is low are numerical noise.

VASP averages an electron's electrostatic energy in the smooth density over a small sphere round each nucleus. Between atoms of one element, a lower energy tends to bind the core electrons more tightly. It isn't a core level, which also feels exchange and correlation, and the true shape of the atom's own shells inside its sphere. So calculated core levels can split by more or less. These are VASP's values in eV, with the atoms in order of atomic number.

```
 average (electrostatic) potential at core
       1 -30.7073       2 -30.7073       3 -30.7073       4 -30.7073       5-120.8946
       6-120.8946       7-120.6683       8-120.6683       9-120.8946      10-120.8946
      11-120.8946      12-120.6683      13-120.8946      14-120.8946      15-120.8946
      16-120.6683      17-149.6451      18-149.6451      19-149.6451      20-149.6451
      21-111.4090      22-111.4090      23-111.4090      24-111.4090
```

| Site | Energy at the core (eV) | Below the element's mean (eV) | Madelung potential of the Bader charges (V) | Of the nominal charges (V) |
| --- | --- | --- | --- | --- |
| Zr | -111.409 | 0.00 | -25.90 | -37.67 |
| B | -30.707 | 0.00 | -33.87 | -44.16 |
| Cl | -149.645 | 0.00 | +5.88 | +8.54 |
| O1 | -120.895 | +0.08 | +22.44 | +30.19 |
| O2 | -120.668 | -0.15 | +22.03 | +29.38 |

The Madelung potentials are Ewald sums over point charges at the other nuclei. A higher one binds electrons more tightly, but it leaves out the atom's own charge and the shapes of its neighbours, so it need not follow small shifts. Their energy, E = ½ Σ qV, is -21.10 eV per atom with the Bader charges and -39.27 with the nominal ones.
